# Thermoelectric transport: Ti2Sn3S7O28, polymorph F2

The bands are VASP's, in r²SCAN, with a Hubbard U where the polymorph has one.

The nominal charges in Ti2Sn3S7O28 are Ti +4, Sn +2, S +6 and O -2.

## Thermoelectric transport in Ti2Sn3S7O28 (F2)

The values are those of state F2-1, which stands for the polymorph. The bands, and any rates of scattering, are those of the calculation of the carriers.

### From the bands alone

The Seebeck coefficient S is the mean entropy that a carrier takes with it, over its charge. It depends on how the time between collisions changes with energy, and not on its size, so with few carriers, all of one kind, the bands nearly settle it. Rigid bands are filled to each doping. Two simple models show how much it hangs on the scattering: one time for all carriers, and a rate in proportion to the density of states, as sound waves give. σ/τ is the conductivity for each second of that one time. A mean S is tr(σS)/tr σ, in which each direction counts by its conductivity, so off-diagonal terms can put it outside the three entries shown. The second model's rate can turn the sign of S, which is that model's doing and no prediction. Where heat excites about as many carriers as the doping gives, electrons and holes cancel in S, which then hangs on the gap and on the ratio of their times.

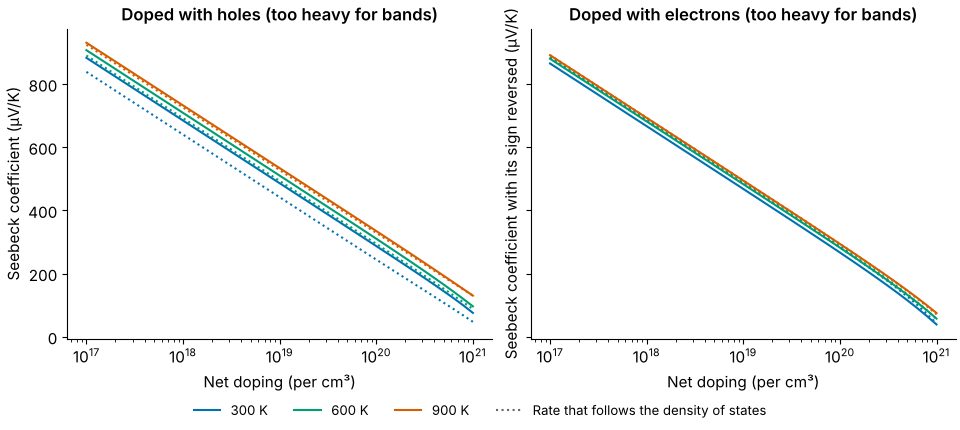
The Seebeck coefficient of Ti2Sn3S7O28 (F2) from its bands alone, for grains side by side. Solid lines give every carrier the same time between collisions, and dotted ones a rate of scattering in proportion to the density of states. Where the carriers are too heavy for bands, the values are only formal.

With holes, which are too heavy for band transport, so that these are formal values, BoltzTraP2's sums give the following, with S in μV/K:

| T (K) | Net doping per cm³ | Fermi level into the band (eV) | S xx | S yy | S zz | Mean S | Mean S in the second model | σ/τ (S/(m s)) |
| --- | --- | --- | --- | --- | --- | --- | --- | --- |
| 300 | 10¹⁷ | −0.223 | +870 | +875 | +890 | +883 | +839 | 1.98×10¹⁴ |
| 300 | 3×10¹⁷ | −0.195 | +776 | +781 | +795 | +788 | +744 | 5.95×10¹⁴ |
| 300 | 10¹⁸ | −0.164 | +672 | +677 | +691 | +685 | +640 | 1.98×10¹⁵ |
| 300 | 3×10¹⁸ | −0.135 | +577 | +582 | +596 | +590 | +546 | 5.95×10¹⁵ |
| 300 | 10¹⁹ | −0.104 | +473 | +478 | +493 | +486 | +442 | 1.98×10¹⁶ |
| 300 | 3×10¹⁹ | −0.075 | +379 | +384 | +398 | +391 | +347 | 5.88×10¹⁶ |
| 300 | 10²⁰ | −0.043 | +274 | +279 | +294 | +287 | +244 | 1.91×10¹⁷ |
| 300 | 3×10²⁰ | −0.012 | +177 | +182 | +197 | +191 | +151 | 5.29×10¹⁷ |
| 300 | 10²¹ | +0.028 | +61 | +67 | +81 | +76 | +47 | 1.33×10¹⁸ |
| 600 | 10¹⁷ | −0.491 | +907 | +903 | +915 | +907 | +890 | 1.01×10¹⁴ |
| 600 | 3×10¹⁷ | −0.435 | +813 | +808 | +820 | +813 | +796 | 3.04×10¹⁴ |
| 600 | 10¹⁸ | −0.372 | +709 | +704 | +717 | +709 | +692 | 1.01×10¹⁵ |
| 600 | 3×10¹⁸ | −0.316 | +614 | +610 | +622 | +614 | +597 | 3.04×10¹⁵ |
| 600 | 10¹⁹ | −0.253 | +510 | +506 | +518 | +510 | +493 | 1.01×10¹⁶ |
| 600 | 3×10¹⁹ | −0.196 | +415 | +411 | +423 | +415 | +399 | 3.02×10¹⁶ |
| 600 | 10²⁰ | −0.133 | +311 | +306 | +319 | +310 | +294 | 9.84×10¹⁶ |
| 600 | 3×10²⁰ | −0.073 | +214 | +208 | +221 | +212 | +198 | 2.78×10¹⁷ |
| 600 | 10²¹ | +0.003 | +105 | +93 | +108 | +96 | +88 | 7.32×10¹⁷ |
| 900 | 10¹⁷ | −0.766 | +943 | +923 | +951 | +931 | +924 | 6.84×10¹³ |
| 900 | 3×10¹⁷ | −0.681 | +849 | +829 | +857 | +836 | +830 | 2.05×10¹⁴ |
| 900 | 10¹⁸ | −0.588 | +745 | +725 | +753 | +732 | +726 | 6.84×10¹⁴ |
| 900 | 3×10¹⁸ | −0.502 | +650 | +630 | +658 | +638 | +631 | 2.05×10¹⁵ |
| 900 | 10¹⁹ | −0.409 | +546 | +526 | +555 | +534 | +528 | 6.82×10¹⁵ |
| 900 | 3×10¹⁹ | −0.323 | +452 | +431 | +460 | +439 | +433 | 2.04×10¹⁶ |
| 900 | 10²⁰ | −0.229 | +348 | +327 | +356 | +335 | +329 | 6.67×10¹⁶ |
| 900 | 3×10²⁰ | −0.139 | +253 | +230 | +261 | +238 | +234 | 1.90×10¹⁷ |
| 900 | 10²¹ | −0.030 | +152 | +119 | +160 | +130 | +130 | 5.25×10¹⁷ |

With four different tenths of the k-points left out of the fit, the mean S at 300 K and 10¹⁹ holes per cm³ is +486.1, +486.1, +486.1 and +486.2.

With electrons, which are too heavy for band transport, so that these are formal values, BoltzTraP2's sums give the following, with S in μV/K:

| T (K) | Net doping per cm³ | Fermi level into the band (eV) | S xx | S yy | S zz | Mean S | Mean S in the second model | σ/τ (S/(m s)) |
| --- | --- | --- | --- | --- | --- | --- | --- | --- |
| 300 | 10¹⁷ | −0.226 | −865 | −928 | −803 | −865 | −882 | 3.41×10¹⁴ |
| 300 | 3×10¹⁷ | −0.198 | −770 | −834 | −708 | −771 | −788 | 1.02×10¹⁵ |
| 300 | 10¹⁸ | −0.167 | −666 | −730 | −604 | −667 | −684 | 3.41×10¹⁵ |
| 300 | 3×10¹⁸ | −0.138 | −572 | −635 | −510 | −572 | −589 | 1.02×10¹⁶ |
| 300 | 10¹⁹ | −0.107 | −468 | −532 | −406 | −468 | −485 | 3.40×10¹⁶ |
| 300 | 3×10¹⁹ | −0.078 | −372 | −437 | −310 | −373 | −390 | 1.02×10¹⁷ |
| 300 | 10²⁰ | −0.045 | −266 | −335 | −204 | −267 | −283 | 3.35×10¹⁷ |
| 300 | 3×10²⁰ | −0.010 | −165 | −244 | −103 | −166 | −180 | 9.61×10¹⁷ |
| 300 | 10²¹ | +0.049 | −38 | −158 | −4 | −39 | −42 | 2.46×10¹⁸ |
| 600 | 10¹⁷ | −0.478 | −879 | −964 | −1203 | −880 | −885 | 2.29×10¹⁴ |
| 600 | 3×10¹⁷ | −0.421 | −784 | −869 | −1109 | −786 | −790 | 6.87×10¹⁴ |
| 600 | 10¹⁸ | −0.359 | −681 | −765 | −1005 | −682 | −687 | 2.29×10¹⁵ |
| 600 | 3×10¹⁸ | −0.302 | −586 | −671 | −911 | −587 | −592 | 6.86×10¹⁵ |
| 600 | 10¹⁹ | −0.240 | −482 | −567 | −808 | −483 | −488 | 2.28×10¹⁶ |
| 600 | 3×10¹⁹ | −0.182 | −387 | −472 | −717 | −388 | −393 | 6.81×10¹⁶ |
| 600 | 10²⁰ | −0.118 | −281 | −367 | −625 | −282 | −287 | 2.22×10¹⁷ |
| 600 | 3×10²⁰ | −0.054 | −181 | −269 | −562 | −182 | −185 | 6.25×10¹⁷ |
| 600 | 10²¹ | +0.033 | −56 | −147 | −535 | −58 | −56 | 1.55×10¹⁸ |
| 900 | 10¹⁷ | −0.742 | −890 | −955 | −1276 | −891 | −892 | 1.58×10¹⁴ |
| 900 | 3×10¹⁷ | −0.656 | −795 | −860 | −1181 | −797 | −797 | 4.74×10¹⁴ |
| 900 | 10¹⁸ | −0.563 | −692 | −757 | −1077 | −693 | −693 | 1.58×10¹⁵ |
| 900 | 3×10¹⁸ | −0.478 | −597 | −662 | −983 | −598 | −598 | 4.74×10¹⁵ |
| 900 | 10¹⁹ | −0.384 | −493 | −558 | −879 | −494 | −495 | 1.58×10¹⁶ |
| 900 | 3×10¹⁹ | −0.298 | −398 | −463 | −784 | −399 | −399 | 4.70×10¹⁶ |
| 900 | 10²⁰ | −0.203 | −293 | −358 | −679 | −294 | −294 | 1.53×10¹⁷ |
| 900 | 3×10²⁰ | −0.111 | −193 | −259 | −581 | −195 | −194 | 4.29×10¹⁷ |
| 900 | 10²¹ | +0.007 | −73 | −137 | −460 | −75 | −71 | 1.08×10¹⁸ |

With four different tenths of the k-points left out of the fit, the mean S at 300 K and 10¹⁹ electrons per cm³ is −468.0, −468.1, −468.1 and −468.0.

### Limits

The error bar on a Seebeck coefficient from the bands alone is its largest change when a tenth of the k-points is left out of the fit. That covers the sampling alone, and not the functional or the model. No power factor is given for holes. The holes' conductivity mass is over 3 electron masses, so they would go only about an atomic spacing between collisions, and band transport doesn't describe them. No power factor is given for electrons. The electrons' conductivity mass is over 3 electron masses, so they would go only about an atomic spacing between collisions, and band transport doesn't describe them. The holes are so heavy that they may hop, and the Seebeck coefficient of a band then doesn't apply. The electrons are so heavy that they may hop, and the Seebeck coefficient of a band then doesn't apply. The bands are taken as rigid, and as they are at 0 K. Whether the crystal can be doped so far, or survives these temperatures, isn't decided here.
